# Raman spectrum: Eu3Nb4CrO16, polymorph S1

The nominal charges in Eu3Nb4CrO16 are Eu +3, Nb +5, Cr +3 and O -2.

## The Raman tensors

A vibration scatters light if it changes the polarisability. The modes are from r²SCAN+rVV10 with a Hubbard U of 3.61 eV on Cr and 3.21 eV on Eu. Each allowed mode was frozen in, by 0.03 Å for the atom that moves most and in both senses, and ε∞ was calculated for both in HSE06, in our DFT code, on a mesh of 3×3×1 k-points. The slope of the polarisability is V/4π times that of ε∞, and was averaged over the symmetry. This took the place of third-order perturbation theory, which was used only without spin.

The log of the vibrations tells of the spins and the U.

Our DFT code returned these values of ε∞, as xx, yy, zz, yz, xz and xy, with the normal coordinate Q in Å √amu:

| cm⁻¹ | Symmetry | Q | At +Q | At −Q |
| --- | --- | --- | --- | --- |
| 53.8 | Bg | 0.9960 | 4.809603 4.512869 4.678836 0.002410 0.134078 0.000459 | 4.809603 4.512869 4.678836 -0.002410 0.134078 -0.000459 |
| 55.8 | Ag | 0.9571 | 4.809326 4.514896 4.677482 0.000000 0.132304 0.000000 | 4.810236 4.510986 4.680428 0.000000 0.135609 0.000000 |
| 105.5 | Ag | 1.0292 | 4.810852 4.515378 4.679493 0.000000 0.131852 0.000000 | 4.809789 4.510988 4.679036 0.000000 0.136006 0.000000 |
| 116.9 | Bg | 1.1569 | 4.809003 4.513377 4.679166 0.003606 0.134028 0.005292 | 4.809002 4.513377 4.679166 -0.003606 0.134028 -0.005292 |
| 121.5 | Bg | 0.7177 | 4.809090 4.512888 4.678969 -0.002279 0.133957 -0.003515 | 4.809090 4.512888 4.678969 0.002279 0.133957 0.003515 |
| 124.1 | Ag | 0.9830 | 4.807704 4.508134 4.680503 0.000000 0.137186 0.000000 | 4.812114 4.518071 4.676761 0.000000 0.130883 0.000000 |
| 129.6 | Ag | 0.9399 | 4.804917 4.500595 4.674859 0.000000 0.135003 0.000000 | 4.814586 4.526569 4.682869 0.000000 0.133428 0.000000 |
| 132.3 | Bg | 0.8490 | 4.808868 4.512830 4.678851 0.000025 0.133902 0.000157 | 4.808868 4.512830 4.678850 -0.000025 0.133902 -0.000157 |
| 138.9 | Bg | 0.9648 | 4.809388 4.513139 4.678405 0.013668 0.133631 0.005174 | 4.809388 4.513139 4.678406 -0.013668 0.133631 -0.005174 |
| 146.8 | Bg | 0.9357 | 4.809531 4.513207 4.678760 -0.001054 0.134020 0.010585 | 4.809531 4.513207 4.678760 0.001054 0.134020 -0.010585 |
| 154.6 | Ag | 0.9017 | 4.808998 4.526293 4.689339 0.000000 0.141847 0.000000 | 4.811168 4.500214 4.669334 0.000000 0.126370 0.000000 |
| 155.0 | Bg | 0.8688 | 4.809683 4.513020 4.678752 0.003743 0.133993 0.002513 | 4.809683 4.513020 4.678752 -0.003743 0.133993 -0.002513 |
| 162.7 | Ag | 0.7934 | 4.811629 4.515367 4.678481 0.000000 0.133063 0.000000 | 4.808896 4.510377 4.679956 0.000000 0.134575 0.000000 |
| 169.6 | Bg | 0.9367 | 4.808866 4.512860 4.678764 -0.000774 0.134688 -0.009374 | 4.808866 4.512860 4.678764 0.000774 0.134688 0.009374 |
| 176.9 | Bg | 1.0174 | 4.808186 4.512633 4.678758 0.000693 0.135391 0.031527 | 4.808186 4.512633 4.678758 -0.000692 0.135391 -0.031527 |
| 188.4 | Ag | 0.5527 | 4.810876 4.503547 4.672685 0.000000 0.137734 0.000000 | 4.809233 4.522741 4.685016 0.000000 0.130062 0.000000 |
| 197.3 | Bg | 0.4811 | 4.810161 4.513406 4.679342 0.000735 0.134137 0.002291 | 4.810162 4.513406 4.679342 -0.000735 0.134137 -0.002291 |
| 198.9 | Ag | 0.7148 | 4.807539 4.513397 4.678451 0.000000 0.142477 0.000000 | 4.813579 4.513941 4.680197 0.000000 0.125735 0.000000 |
| 200.5 | Ag | 0.6530 | 4.810418 4.512665 4.672438 0.000000 0.139747 0.000000 | 4.810386 4.514943 4.686649 0.000000 0.128146 0.000000 |
| 206.5 | Bg | 0.5807 | 4.810272 4.513513 4.679592 -0.008194 0.133986 -0.005289 | 4.810272 4.513513 4.679592 0.008194 0.133986 0.005289 |
| 207.2 | Ag | 0.5446 | 4.809982 4.513765 4.683834 0.000000 0.134059 0.000000 | 4.811017 4.514953 4.676686 0.000000 0.133523 0.000000 |
| 230.7 | Ag | 0.5448 | 4.811955 4.512484 4.677306 0.000000 0.131221 0.000000 | 4.809684 4.515379 4.682033 0.000000 0.136499 0.000000 |
| 241.3 | Bg | 0.5033 | 4.810305 4.513556 4.679562 -0.000514 0.133751 0.000456 | 4.810305 4.513557 4.679563 0.000514 0.133751 -0.000455 |
| 253.4 | Ag | 0.3823 | 4.813000 4.510761 4.681515 0.000000 0.128694 0.000000 | 4.807511 4.516338 4.677053 0.000000 0.139275 0.000000 |
| 255.6 | Ag | 0.3668 | 4.810730 4.497890 4.693898 0.000000 0.126341 0.000000 | 4.809445 4.528327 4.664156 0.000000 0.141612 0.000000 |
| 256.2 | Bg | 0.3939 | 4.810196 4.513666 4.679786 0.001081 0.133881 0.000396 | 4.810196 4.513666 4.679786 -0.001081 0.133881 -0.000396 |
| 269.0 | Bg | 0.4297 | 4.810424 4.513677 4.679639 -0.001737 0.133866 -0.001691 | 4.810424 4.513677 4.679639 0.001737 0.133866 0.001691 |
| 274.4 | Ag | 0.6358 | 4.809393 4.527926 4.670468 0.000000 0.143219 0.000000 | 4.812375 4.499904 4.689009 0.000000 0.125737 0.000000 |
| 275.4 | Ag | 0.3495 | 4.809399 4.503148 4.689771 0.000000 0.134061 0.000000 | 4.810878 4.523233 4.668555 0.000000 0.133920 0.000000 |
| 275.9 | Bg | 0.4243 | 4.809977 4.513392 4.679482 0.003274 0.134016 -0.003388 | 4.809977 4.513392 4.679482 -0.003273 0.134016 0.003388 |
| 285.7 | Ag | 0.5756 | 4.814480 4.528820 4.669696 0.000000 0.143034 0.000000 | 4.806915 4.498541 4.689860 0.000000 0.126276 0.000000 |
| 288.1 | Ag | 0.4932 | 4.811061 4.513408 4.682771 0.000000 0.127344 0.000000 | 4.810109 4.513422 4.674709 0.000000 0.140817 0.000000 |
| 292.6 | Ag | 0.4887 | 4.819140 4.534988 4.661953 0.000000 0.116466 0.000000 | 4.802470 4.492213 4.697268 0.000000 0.151370 0.000000 |
| 314.8 | Bg | 0.5690 | 4.810401 4.513436 4.680024 -0.004485 0.134038 -0.008296 | 4.810400 4.513436 4.680024 0.004485 0.134038 0.008296 |
| 317.7 | Bg | 0.3636 | 4.809658 4.513445 4.679482 -0.000480 0.134013 0.000401 | 4.809658 4.513446 4.679482 0.000480 0.134012 -0.000401 |
| 331.3 | Bg | 0.3871 | 4.810293 4.513713 4.679296 -0.001429 0.133807 0.008975 | 4.810293 4.513713 4.679296 0.001429 0.133807 -0.008975 |
| 332.9 | Ag | 0.4474 | 4.811591 4.509838 4.685123 0.000000 0.136939 0.000000 | 4.809204 4.517053 4.672624 0.000000 0.132290 0.000000 |
| 341.6 | Ag | 0.3973 | 4.810003 4.514740 4.678002 0.000000 0.133454 0.000000 | 4.810822 4.511856 4.680777 0.000000 0.135678 0.000000 |
| 356.5 | Bg | 0.3949 | 4.809975 4.513628 4.679414 -0.001746 0.133909 0.008060 | 4.809975 4.513628 4.679414 0.001746 0.133909 -0.008059 |
| 368.9 | Bg | 0.3239 | 4.809971 4.513212 4.679378 -0.003174 0.134032 -0.011309 | 4.809971 4.513212 4.679378 0.003174 0.134032 0.011309 |
| 378.5 | Bg | 0.4235 | 4.810032 4.513346 4.679377 -0.000500 0.133639 -0.008823 | 4.810032 4.513347 4.679377 0.000500 0.133639 0.008823 |
| 392.6 | Ag | 0.4340 | 4.817574 4.501173 4.676673 0.000000 0.133270 0.000000 | 4.803658 4.526870 4.682747 0.000000 0.135368 0.000000 |
| 399.2 | Ag | 0.4292 | 4.802810 4.557066 4.683203 0.000000 0.134111 0.000000 | 4.818631 4.470955 4.676467 0.000000 0.135004 0.000000 |
| 399.5 | Bg | 0.4515 | 4.810907 4.513811 4.680475 0.000467 0.133992 -0.000601 | 4.810906 4.513811 4.680475 -0.000467 0.133992 0.000601 |
| 417.1 | Bg | 0.4321 | 4.810331 4.514219 4.680366 0.009970 0.133949 -0.010754 | 4.810331 4.514219 4.680366 -0.009970 0.133949 0.010754 |
| 419.8 | Bg | 0.4398 | 4.810044 4.513925 4.679913 0.002950 0.134260 0.002329 | 4.810044 4.513925 4.679914 -0.002950 0.134260 -0.002329 |
| 421.4 | Ag | 0.4677 | 4.810632 4.515733 4.677829 0.000000 0.132084 0.000000 | 4.810628 4.512450 4.681718 0.000000 0.135955 0.000000 |
| 428.2 | Ag | 0.3092 | 4.811732 4.500293 4.692399 0.000000 0.142290 0.000000 | 4.807891 4.525598 4.666392 0.000000 0.126085 0.000000 |
| 437.2 | Bg | 0.4654 | 4.810446 4.514360 4.680577 0.007287 0.134160 0.002001 | 4.810446 4.514359 4.680577 -0.007287 0.134161 -0.002000 |
| 463.8 | Ag | 0.3184 | 4.809093 4.518083 4.675875 0.000000 0.140540 0.000000 | 4.811256 4.508992 4.682974 0.000000 0.127720 0.000000 |
| 465.2 | Bg | 0.5198 | 4.810082 4.514689 4.680796 -0.000880 0.134165 0.006291 | 4.810082 4.514689 4.680796 0.000880 0.134165 -0.006291 |
| 477.5 | Bg | 0.3344 | 4.809522 4.513262 4.678840 -0.005010 0.134236 -0.014500 | 4.809522 4.513262 4.678840 0.005010 0.134236 0.014500 |
| 483.1 | Ag | 0.3981 | 4.815412 4.510834 4.659431 0.000000 0.116679 0.000000 | 4.805406 4.516447 4.700638 0.000000 0.151942 0.000000 |
| 484.9 | Bg | 0.3583 | 4.810352 4.513647 4.679697 -0.004379 0.133998 -0.002286 | 4.810352 4.513647 4.679697 0.004379 0.133998 0.002286 |
| 508.5 | Ag | 0.3160 | 4.810457 4.535803 4.694213 0.000000 0.144949 0.000000 | 4.809661 4.491676 4.664962 0.000000 0.123396 0.000000 |
| 513.8 | Bg | 0.4296 | 4.811281 4.514874 4.680631 0.005597 0.134137 -0.001927 | 4.811281 4.514874 4.680630 -0.005597 0.134137 0.001927 |
| 538.5 | Ag | 0.3869 | 4.820987 4.529175 4.672651 0.000000 0.132630 0.000000 | 4.798196 4.495746 4.684207 0.000000 0.135062 0.000000 |
| 578.5 | Bg | 0.3740 | 4.808654 4.512214 4.677969 -0.001809 0.133974 -0.009466 | 4.808654 4.512214 4.677969 0.001809 0.133974 0.009466 |
| 579.4 | Ag | 0.4004 | 4.813869 4.516724 4.675095 0.000000 0.133373 0.000000 | 4.804441 4.507194 4.681789 0.000000 0.134047 0.000000 |
| 600.9 | Bg | 0.4184 | 4.808490 4.512142 4.678058 -0.000457 0.133596 -0.000146 | 4.808490 4.512143 4.678058 0.000457 0.133596 0.000146 |
| 625.6 | Ag | 0.3861 | 4.822714 4.510578 4.667979 0.000000 0.131939 0.000000 | 4.796751 4.513221 4.689550 0.000000 0.134845 0.000000 |
| 628.0 | Bg | 0.4021 | 4.809062 4.512336 4.678123 0.012471 0.133405 -0.015407 | 4.809061 4.512336 4.678123 -0.012471 0.133405 0.015408 |
| 638.5 | Bg | 0.3626 | 4.810091 4.513202 4.678778 0.025832 0.133816 -0.023138 | 4.810091 4.513202 4.678777 -0.025832 0.133815 0.023138 |
| 644.5 | Ag | 0.3755 | 4.821189 4.504108 4.675943 0.000000 0.131423 0.000000 | 4.799531 4.520791 4.682357 0.000000 0.135728 0.000000 |
| 653.9 | Bg | 0.5116 | 4.807573 4.512054 4.677664 0.012834 0.131867 -0.005564 | 4.807573 4.512054 4.677664 -0.012833 0.131867 0.005565 |
| 664.6 | Bg | 0.4278 | 4.807973 4.512050 4.677216 0.008142 0.132296 -0.013607 | 4.807973 4.512050 4.677216 -0.008142 0.132296 0.013607 |
| 777.3 | Bg | 0.4293 | 4.811881 4.515834 4.682069 -0.002551 0.133710 -0.006276 | 4.811881 4.515834 4.682069 0.002552 0.133710 0.006276 |
| 789.5 | Bg | 0.4469 | 4.812030 4.515844 4.681973 -0.000717 0.133623 -0.002187 | 4.812030 4.515844 4.681973 0.000717 0.133623 0.002187 |
| 792.7 | Ag | 0.3699 | 4.839519 4.553924 4.711054 0.000000 0.141453 0.000000 | 4.785729 4.476544 4.650058 0.000000 0.126623 0.000000 |
| 808.6 | Ag | 0.3239 | 4.835493 4.550793 4.718415 0.000000 0.142605 0.000000 | 4.791883 4.480959 4.645227 0.000000 0.125433 0.000000 |
| 833.0 | Ag | 0.3831 | 4.795240 4.490359 4.666156 0.000000 0.130065 0.000000 | 4.837187 4.542458 4.698063 0.000000 0.138049 0.000000 |
| 838.1 | Ag | 0.4865 | 4.804528 4.500123 4.671941 0.000000 0.131697 0.000000 | 4.829929 4.534665 4.692979 0.000000 0.136176 0.000000 |

So the Raman tensors, in Å²/√amu, are as follows, with one for each partner of a degenerate mode.

| cm⁻¹ | Symmetry | xx | yy | zz | yz | xz | xy |
| --- | --- | --- | --- | --- | --- | --- | --- |
| 53.8 | Bg | 0.000 | 0.000 | 0.000 | 0.112 | 0.000 | 0.021 |
| 55.8 | Ag | -0.022 | 0.094 | -0.071 | 0.000 | -0.080 | 0.000 |
| 105.5 | Ag | 0.024 | 0.099 | 0.010 | 0.000 | -0.093 | 0.000 |
| 116.9 | Bg | 0.000 | 0.000 | 0.000 | 0.143 | 0.000 | 0.212 |
| 121.5 | Bg | 0.000 | 0.000 | 0.000 | -0.147 | 0.000 | -0.225 |
| 124.1 | Ag | -0.104 | -0.233 | 0.088 | 0.000 | 0.148 | 0.000 |
| 129.6 | Ag | -0.238 | -0.638 | -0.197 | 0.000 | 0.039 | 0.000 |
| 132.3 | Bg | 0.000 | 0.000 | 0.000 | 0.001 | 0.000 | 0.009 |
| 138.9 | Bg | 0.000 | 0.000 | 0.000 | 0.654 | 0.000 | 0.248 |
| 146.8 | Bg | 0.000 | 0.000 | 0.000 | -0.054 | 0.000 | 0.525 |
| 154.6 | Ag | -0.056 | 0.668 | 0.512 | 0.000 | 0.396 | 0.000 |
| 155.0 | Bg | 0.000 | 0.000 | 0.000 | 0.200 | 0.000 | 0.132 |
| 162.7 | Ag | 0.080 | 0.145 | -0.043 | 0.000 | -0.044 | 0.000 |
| 169.6 | Bg | 0.000 | 0.000 | 0.000 | -0.039 | 0.000 | -0.460 |
| 176.9 | Bg | 0.000 | 0.000 | 0.000 | 0.031 | 0.000 | 1.431 |
| 188.4 | Ag | 0.069 | -0.802 | -0.515 | 0.000 | 0.321 | 0.000 |
| 197.3 | Bg | 0.000 | 0.000 | 0.000 | 0.069 | 0.000 | 0.223 |
| 198.9 | Ag | -0.195 | -0.018 | -0.056 | 0.000 | 0.541 | 0.000 |
| 200.5 | Ag | 0.001 | -0.081 | -0.503 | 0.000 | 0.410 | 0.000 |
| 206.5 | Bg | 0.000 | 0.000 | 0.000 | -0.652 | 0.000 | -0.420 |
| 207.2 | Ag | -0.044 | -0.050 | 0.303 | 0.000 | 0.023 | 0.000 |
| 230.7 | Ag | 0.096 | -0.123 | -0.200 | 0.000 | -0.224 | 0.000 |
| 241.3 | Bg | 0.000 | 0.000 | 0.000 | -0.048 | 0.000 | 0.043 |
| 253.4 | Ag | 0.332 | -0.337 | 0.269 | 0.000 | -0.639 | 0.000 |
| 255.6 | Ag | 0.081 | -1.916 | 1.873 | 0.000 | -0.961 | 0.000 |
| 256.2 | Bg | 0.000 | 0.000 | 0.000 | 0.127 | 0.000 | 0.046 |
| 269.0 | Bg | 0.000 | 0.000 | 0.000 | -0.187 | 0.000 | -0.182 |
| 274.4 | Ag | -0.108 | 1.018 | -0.673 | 0.000 | 0.635 | 0.000 |
| 275.4 | Ag | -0.098 | -1.327 | 1.402 | 0.000 | 0.009 | 0.000 |
| 275.9 | Bg | 0.000 | 0.000 | 0.000 | 0.356 | 0.000 | -0.369 |
| 285.7 | Ag | 0.304 | 1.215 | -0.809 | 0.000 | 0.672 | 0.000 |
| 288.1 | Ag | 0.045 | -0.001 | 0.378 | 0.000 | -0.631 | 0.000 |
| 292.6 | Ag | 0.788 | 2.021 | -1.669 | 0.000 | -1.649 | 0.000 |
| 314.8 | Bg | 0.000 | 0.000 | 0.000 | -0.362 | 0.000 | -0.676 |
| 317.7 | Bg | 0.000 | 0.000 | 0.000 | -0.061 | 0.000 | 0.051 |
| 331.3 | Bg | 0.000 | 0.000 | 0.000 | -0.169 | 0.000 | 1.069 |
| 332.9 | Ag | 0.123 | -0.372 | 0.645 | 0.000 | 0.240 | 0.000 |
| 341.6 | Ag | -0.048 | 0.168 | -0.161 | 0.000 | -0.130 | 0.000 |
| 356.5 | Bg | 0.000 | 0.000 | 0.000 | -0.203 | 0.000 | 0.942 |
| 368.9 | Bg | 0.000 | 0.000 | 0.000 | -0.453 | 0.000 | -1.612 |
| 378.5 | Bg | 0.000 | 0.000 | 0.000 | -0.053 | 0.000 | -0.964 |
| 392.6 | Ag | 0.740 | -1.367 | -0.323 | 0.000 | -0.112 | 0.000 |
| 399.2 | Ag | -0.851 | 4.634 | 0.363 | 0.000 | -0.048 | 0.000 |
| 399.5 | Bg | 0.000 | 0.000 | 0.000 | 0.048 | 0.000 | -0.061 |
| 417.1 | Bg | 0.000 | 0.000 | 0.000 | 1.069 | 0.000 | -1.154 |
| 419.8 | Bg | 0.000 | 0.000 | 0.000 | 0.311 | 0.000 | 0.244 |
| 421.4 | Ag | 0.000 | 0.162 | -0.192 | 0.000 | -0.191 | 0.000 |
| 428.2 | Ag | 0.287 | -1.890 | 1.942 | 0.000 | 1.210 | 0.000 |
| 437.2 | Bg | 0.000 | 0.000 | 0.000 | 0.723 | 0.000 | 0.198 |
| 463.8 | Ag | -0.157 | 0.659 | -0.515 | 0.000 | 0.930 | 0.000 |
| 465.2 | Bg | 0.000 | 0.000 | 0.000 | -0.078 | 0.000 | 0.559 |
| 477.5 | Bg | 0.000 | 0.000 | 0.000 | -0.692 | 0.000 | -2.003 |
| 483.1 | Ag | 0.581 | -0.325 | -2.391 | 0.000 | -2.046 | 0.000 |
| 484.9 | Bg | 0.000 | 0.000 | 0.000 | -0.563 | 0.000 | -0.297 |
| 508.5 | Ag | 0.058 | 3.225 | 2.138 | 0.000 | 1.575 | 0.000 |
| 513.8 | Bg | 0.000 | 0.000 | 0.000 | 0.602 | 0.000 | -0.207 |
| 538.5 | Ag | 1.360 | 1.995 | -0.690 | 0.000 | -0.145 | 0.000 |
| 578.5 | Bg | 0.000 | 0.000 | 0.000 | -0.225 | 0.000 | -1.167 |
| 579.4 | Ag | 0.544 | 0.550 | -0.386 | 0.000 | -0.039 | 0.000 |
| 600.9 | Bg | 0.000 | 0.000 | 0.000 | -0.052 | 0.000 | -0.014 |
| 625.6 | Ag | 1.553 | -0.158 | -1.290 | 0.000 | -0.174 | 0.000 |
| 628.0 | Bg | 0.000 | 0.000 | 0.000 | 1.431 | 0.000 | -1.769 |
| 638.5 | Bg | 0.000 | 0.000 | 0.000 | 3.290 | 0.000 | -2.948 |
| 644.5 | Ag | 1.332 | -1.026 | -0.394 | 0.000 | -0.265 | 0.000 |
| 653.9 | Bg | 0.000 | 0.000 | 0.000 | 1.160 | 0.000 | -0.505 |
| 664.6 | Bg | 0.000 | 0.000 | 0.000 | 0.875 | 0.000 | -1.465 |
| 777.3 | Bg | 0.000 | 0.000 | 0.000 | -0.276 | 0.000 | -0.674 |
| 789.5 | Bg | 0.000 | 0.000 | 0.000 | -0.075 | 0.000 | -0.225 |
| 792.7 | Ag | 3.358 | 4.831 | 3.808 | 0.000 | 0.926 | 0.000 |
| 808.6 | Ag | 3.110 | 4.980 | 5.219 | 0.000 | 1.224 | 0.000 |
| 833.0 | Ag | -2.528 | -3.140 | -1.923 | 0.000 | -0.481 | 0.000 |
| 838.1 | Ag | -1.206 | -1.639 | -0.999 | 0.000 | -0.213 | 0.000 |

## The lines of a powder

A powder sees only a tensor's mean a and its anisotropy γ, summed in squares over any partners. The activity, here for each primitive cell, is 45a² + 7γ², and the depolarisation ratio is 3γ²/(45a² + 4γ²), which is 0.75 unless the mode keeps the whole symmetry. For the strongest line, at 809 cm⁻¹ (Ag), a² = 19.6789 and γ² = 8.4994 Å⁴/amu, so 45a² + 7γ² = 945.05. A line's area is the activity times (ν₀ − ν)⁴ (n + 1)/ν, where ν₀ is the laser's 18,797 cm⁻¹ and n is the mode's occupation, here 0.021 at 300 K. As the share of the light that is sent straight back, this line's is 126 × 10⁻⁹ per cm and steradian.

| cm⁻¹ | Symmetry | a² | γ² | Activity (Å⁴/amu) | Depolarisation | Area (strongest = 100) | Kinetic energy and motion |
| --- | --- | --- | --- | --- | --- | --- | --- |
| 53.8 | Bg | 0 | 0.0388 | 0.271 | 0.75 | 2.2 | Eu 55%, Nb 26%, O 19% |
| 55.8 | Ag | 0 | 0.0407 | 0.285 | 0.75 | 2.1 | Eu 56%, Nb 24%, O 20% |
| 105.5 | Ag | 0.0020 | 0.0328 | 0.318 | 0.45 | 0.7 | Eu 52%, Nb 30%, O 19% |
| 116.9 | Bg | 0 | 0.197 | 1.38 | 0.75 | 2.7 | Nb 45%, Eu 36%, O 19% |
| 121.5 | Bg | 0 | 0.217 | 1.52 | 0.75 | 2.8 | Eu 78%, Nb 16% |
| 124.1 | Ag | 0.0069 | 0.144 | 1.32 | 0.49 | 2.3 | Nb 59%, O 22%, Eu 19% |
| 129.6 | Ag | 0.128 | 0.183 | 7.03 | 0.08 | 11.4 | Eu 54%, Nb 32% |
| 132.3 | Bg | 0 | 0.0002 | 0.0016 | 0.75 | 0.0 | Eu 76% |
| 138.9 | Bg | 0 | 1.47 | 10.3 | 0.75 | 14.7 | Eu 80%, Nb 16% |
| 146.8 | Bg | 0 | 0.836 | 5.85 | 0.75 | 7.6 | Nb 42%, Eu 35%, O 22% |
| 154.6 | Ag | 0.141 | 0.906 | 12.7 | 0.27 | 15.1 | Nb 43%, Eu 41% |
| 155.0 | Bg | 0 | 0.172 | 1.21 | 0.75 | 1.4 | Eu 59%, Nb 32% |
| 162.7 | Ag | 0.0037 | 0.0332 | 0.397 | 0.33 | 0.4 | Eu 63%, O 23% |
| 169.6 | Bg | 0 | 0.640 | 4.48 | 0.75 | 4.6 | Nb 58%, Eu 23%, O 16% |
| 176.9 | Bg | 0 | 6.15 | 43.0 | 0.75 | 40.9 | Nb 59%, Eu 22%, O 18% |
| 188.4 | Ag | 0.173 | 0.899 | 14.1 | 0.24 | 12.1 | O 48%, Eu 33%, Nb 19% |
| 197.3 | Bg | 0 | 0.163 | 1.14 | 0.75 | 0.9 | O 70%, Nb 22% |
| 198.9 | Ag | 0.0081 | 0.903 | 6.68 | 0.68 | 5.2 | Nb 59%, O 32% |
| 200.5 | Ag | 0.0377 | 0.724 | 6.76 | 0.47 | 5.2 | O 44%, Nb 38% |
| 206.5 | Bg | 0 | 1.80 | 12.6 | 0.75 | 9.3 | O 52%, Nb 41% |
| 207.2 | Ag | 0.0048 | 0.124 | 1.09 | 0.52 | 0.8 | O 62%, Nb 29% |
| 230.7 | Ag | 0.0057 | 0.221 | 1.80 | 0.58 | 1.1 | O 69%, Eu 16%, Nb 15% |
| 241.3 | Bg | 0 | 0.0124 | 0.0870 | 0.75 | 0.0 | O 53%, Nb 26%, Cr 21% |
| 253.4 | Ag | 0.0077 | 1.64 | 11.8 | 0.71 | 6.1 | O 67%, Nb 24% |
| 255.6 | Ag | 0.0002 | 13.5 | 94.8 | 0.75 | 49.8 | O 88% |
| 256.2 | Bg | 0 | 0.0547 | 0.383 | 0.75 | 0.2 | O 83% |
| 269.0 | Bg | 0 | 0.204 | 1.42 | 0.75 | 0.7 | O 51%, Cr 37% |
| 274.4 | Ag | 0.0062 | 3.43 | 24.3 | 0.74 | 11.4 | O 72%, Nb 23% |
| 275.4 | Ag | 0.0001 | 5.60 | 39.2 | 0.75 | 18.3 | O 96% |
| 275.9 | Bg | 0 | 0.789 | 5.52 | 0.75 | 2.6 | O 45%, Cr 26%, Nb 25% |
| 285.7 | Ag | 0.0559 | 4.44 | 33.6 | 0.66 | 14.8 | O 38%, Cr 28%, Nb 25% |
| 288.1 | Ag | 0.0198 | 1.32 | 10.1 | 0.64 | 4.4 | O 60%, Cr 23%, Nb 16% |
| 292.6 | Ag | 0.144 | 18.7 | 138 | 0.69 | 58.6 | O 63%, Nb 31% |
| 314.8 | Bg | 0 | 1.76 | 12.4 | 0.75 | 4.7 | Nb 51%, O 40% |
| 317.7 | Bg | 0 | 0.0191 | 0.134 | 0.75 | 0.1 | O 98% |
| 331.3 | Bg | 0 | 3.51 | 24.6 | 0.75 | 8.7 | O 84% |
| 332.9 | Ag | 0.0174 | 0.949 | 7.43 | 0.62 | 2.6 | O 89% |
| 341.6 | Ag | 0.0002 | 0.134 | 0.948 | 0.74 | 0.3 | O 91% |
| 356.5 | Bg | 0 | 2.78 | 19.5 | 0.75 | 6.2 | O 97% |
| 368.9 | Bg | 0 | 8.41 | 58.9 | 0.75 | 17.8 | O 89% |
| 378.5 | Bg | 0 | 2.80 | 19.6 | 0.75 | 5.7 | Cr 52%, O 40% |
| 392.6 | Ag | 0.100 | 3.37 | 28.1 | 0.56 | 7.8 | O 96% |
| 399.2 | Ag | 1.91 | 24.9 | 260 | 0.40 | 70.1 | O 98% |
| 399.5 | Bg | 0 | 0.0182 | 0.127 | 0.75 | 0.0 | O 86% |
| 417.1 | Bg | 0 | 7.42 | 52.0 | 0.75 | 13.2 | O 88% |
| 419.8 | Bg | 0 | 0.468 | 3.28 | 0.75 | 0.8 | O 83% |
| 421.4 | Ag | 0.0001 | 0.204 | 1.43 | 0.75 | 0.4 | O 93% |
| 428.2 | Ag | 0.0128 | 15.5 | 109 | 0.74 | 26.6 | O 77%, Cr 21% |
| 437.2 | Bg | 0 | 1.69 | 11.8 | 0.75 | 2.8 | O 85% |
| 463.8 | Ag | 0 | 3.68 | 25.8 | 0.75 | 5.6 | O 98% |
| 465.2 | Bg | 0 | 0.956 | 6.69 | 0.75 | 1.5 | O 96% |
| 477.5 | Bg | 0 | 13.5 | 94.3 | 0.75 | 19.8 | O 93%; stretches Nb–O |
| 483.1 | Ag | 0.507 | 19.5 | 159 | 0.58 | 33.0 | O 99% |
| 484.9 | Bg | 0 | 1.22 | 8.51 | 0.75 | 1.8 | O 98% |
| 508.5 | Ag | 3.27 | 15.2 | 253 | 0.22 | 48.9 | O 92%; stretches Nb–O |
| 513.8 | Bg | 0 | 1.22 | 8.51 | 0.75 | 1.6 | O 96% |
| 538.5 | Ag | 0.790 | 5.97 | 77.3 | 0.30 | 13.8 | O 91%; stretches Nb–O |
| 578.5 | Bg | 0 | 4.23 | 29.6 | 0.75 | 4.8 | O 95%; stretches Nb–O |
| 579.4 | Ag | 0.0556 | 0.874 | 8.62 | 0.44 | 1.4 | O 90%; stretches Nb–O |
| 600.9 | Bg | 0 | 0.0086 | 0.0602 | 0.75 | 0.0 | O 93%; stretches Nb–O |
| 625.6 | Ag | 0.0012 | 6.24 | 43.7 | 0.75 | 6.4 | O 93%; stretches Nb–O |
| 628.0 | Bg | 0 | 15.5 | 109 | 0.75 | 15.9 | O 95%; stretches Nb–O |
| 638.5 | Bg | 0 | 58.6 | 410 | 0.75 | 58.6 | O 97%; stretches Nb–O |
| 644.5 | Ag | 0.0009 | 4.68 | 32.8 | 0.75 | 4.6 | O 91%; stretches Nb–O |
| 653.9 | Bg | 0 | 4.80 | 33.6 | 0.75 | 4.7 | O 87%; stretches Nb–O |
| 664.6 | Bg | 0 | 8.73 | 61.1 | 0.75 | 8.3 | O 87%; stretches Nb–O |
| 777.3 | Bg | 0 | 1.59 | 11.1 | 0.75 | 1.2 | O 99%; stretches Nb–O |
| 789.5 | Bg | 0 | 0.169 | 1.18 | 0.75 | 0.1 | O 99%; stretches Nb–O |
| 792.7 | Ag | 16.0 | 4.28 | 750 | 0.02 | 81.3 | O 94%; stretches Nb–O |
| 808.6 | Ag | 19.7 | 8.50 | 945 | 0.03 | 100.0 | O 96%; stretches Nb–O |
| 833.0 | Ag | 6.40 | 1.81 | 301 | 0.02 | 30.7 | O 82%, Nb 18%; stretches Nb–O |
| 838.1 | Ag | 1.64 | 0.457 | 77.1 | 0.02 | 7.8 | O 81%, Nb 19%; stretches Nb–O |

The Raman tensors are static ones, which hold for a laser well below the crystal's electronic transitions. On its k-mesh, r²SCAN+rVV10+U gives a gap of 1.66 eV and a smallest direct gap of 1.68 eV. The HSE06 run for the field gives a gap of 2.95 eV on its own mesh. The laser's 2.33 eV lies within the range of these gaps, so the light may be absorbed, and the scattering may be resonant or nearly so.

These gaps are only a guide to where absorption starts, since semilocal functionals tend to make gaps too small, a k-mesh can miss the band edges, and excitons are left out. The modes' frequencies and symmetries don't depend on the laser, but the strengths are those of scattering far from resonance, and a spectrum measured with this laser may have different ones.

A band gap doesn't give the energies of any transitions within the d shell of Cr and the f shell of Eu, which can lie below it. One near the laser's energy could change the lines' strengths.

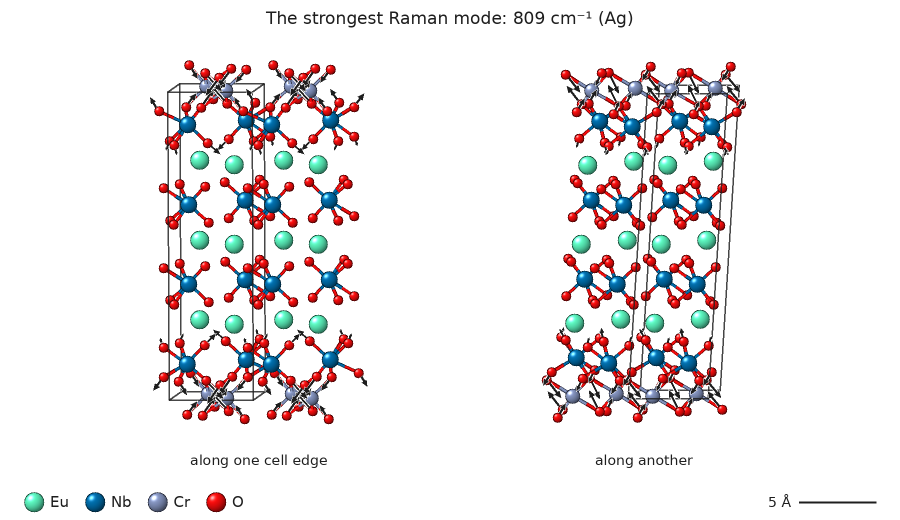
The strongest Raman mode of polymorph S1 of Eu3Nb4CrO16, at 809 cm⁻¹ (Ag). Its kinetic energy and motion: O 96%; stretches Nb–O. The arrows give the atoms' displacements, much enlarged and seen along two edges of the cell. Those under 15% of the largest are left out.

With each line a Lorentzian of 6 cm⁻¹, an assumed width, the spectrum's peaks are as follows, in % of the tallest.

| cm⁻¹ | Height |
| --- | --- |
| 55 | 4.0 |
| 106 | 1.6 |
| 130 | 14.1 |
| 139 | 17.5 |
| 147 | 12.4 |
| 154 | 18.9 |
| 177 | 41.9 |
| 188 | 15.8 |
| 200 | 13.6 |
| 206 | 12.8 |
| 231 | 2.8 |
| 256 | 53.9 |
| 275 | 34.7 |
| 292 | 62.0 |
| 315 | 6.8 |
| 332 | 11.7 |
| 356 | 8.1 |
| 369 | 19.3 |
| 378 | 9.4 |
| 399 | 70.4 |
| 417 | 17.5 |
| 428 | 28.3 |
| 464 | 9.2 |
| 478 | 28.3 |
| 483 | 38.6 |
| 508 | 48.7 |
| 538 | 14.3 |
| 579 | 6.5 |
| 628 | 23.9 |
| 638 | 59.5 |
| 654 | 8.1 |
| 664 | 9.5 |
| 793 | 82.4 |
| 808 | 100.0 |
| 833 | 33.5 |

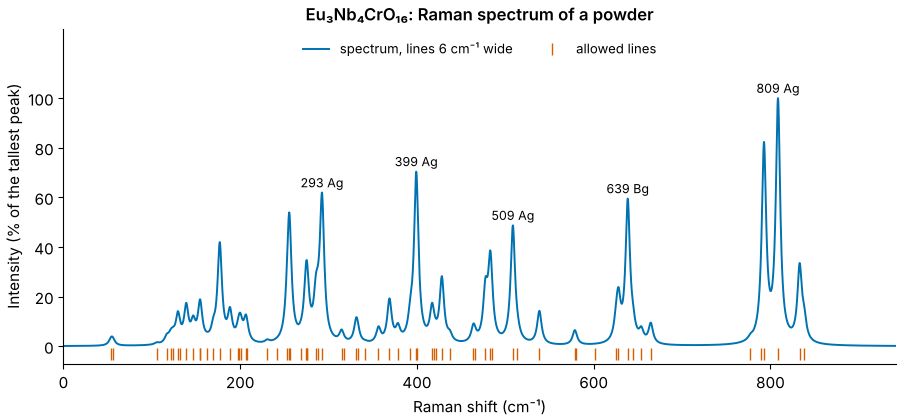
The Stokes Raman spectrum of a powder of polymorph S1 of Eu3Nb4CrO16, for a laser at 532 nm and 300 K, with resonance left out, with an assumed width of 6 cm⁻¹. The ticks mark every real line that symmetry allows.

## Error bars

Strong modes were repeated from a mesh of 4×4×1, which returned:

| cm⁻¹ | Symmetry | Q | At +Q | At −Q |
| --- | --- | --- | --- | --- |
| 808.6 | Ag | 0.3239 | 4.837456 4.557443 4.729112 0.000000 0.141037 0.000000 | 4.793711 4.486939 4.655266 0.000000 0.124014 0.000000 |
| 638.5 | Bg | 0.3626 | 4.811978 4.519488 4.689073 0.025930 0.132325 -0.023195 | 4.811979 4.519488 4.689073 -0.025930 0.132325 0.023195 |

For the mode at 809 cm⁻¹ (Ag), the tensor above, which is averaged over the symmetry, has a summed square of 64.7 Å⁴/amu. Times (8πQ/V)², with V = 580.41 Å³, that is 0.01272 for the change in ε∞. The repeat gives 0.01292, which differs by 2%, rounded up. For the mode at 639 cm⁻¹ (Bg), the tensor above, which is averaged over the symmetry, has a summed square of 39.03 Å⁴/amu. Times (8πQ/V)², with V = 580.41 Å³, that is 0.009622 for the change in ε∞. The repeat gives 0.009684, which differs by 1%, rounded up. The areas are uncertain by about as much.

The error bars are numerical, and rounded up. They leave out the functional's own error, which is usually the larger, and all effects of temperature.

```
Our DFT code, HSE06 with spin, ε∞ of a frozen mode: 48 atoms (P2/c at rest), 3×3×1 k-points, 500 eV, 7.2 min (median of 14 runs) on one NVIDIA GB200 GPU
Our DFT code, HSE06 with spin, ε∞ of a frozen mode, from a finer mesh: 48 atoms (P2/c at rest), 4×4×1 k-points, 500 eV, 10.7 min (median of 4 runs) on one NVIDIA GB200 GPU
```

## Limits

The polarisability is the static one. Widths are assumed, and overtones and longitudinal lines are left out.
